# Band edges against the vacuum: K2Rb2AgHgAs6S18, polymorph F1

The nominal charges in K2Rb2AgHgAs6S18 are K +1, Rb +1, Ag +1, Hg +1, As +5 and S -2.

## Set-up

The slabs are cut from F1-1, the ordering of polymorph F1 that stands for the most weight at 300 K, 80%. The slabs are those of the surface energies, with the same indices.

A crystal's levels have no zero of their own, so a slab ties them to the vacuum. A thin slab's own levels are moved by its faces and by confinement, so the crystal's edges are carried into it instead, by the potential at the cores of the atoms in its middle. The ionisation energy runs from the valence top to the vacuum, and the electron affinity from the conduction bottom. Both depend on the face, through its dipole.

## The crystal

In r²SCAN+rVV10 on a 4×2×2 mesh, VASP printed the potential at each atom's core, and the levels at the k-points of the two edges:

```
 average (electrostatic) potential at core
       1-141.9309       2-141.2448       3-142.8911       4-142.6887       5-141.2763
       6-141.4118       7-142.4679       8-142.6270       9-142.5295      10-142.5346
      11-142.7559      12-142.5597      13-141.9350      14-141.1748      15-142.7605
      16-142.9981      17-141.9918      18-141.3010      19-142.4732      20-142.5308
      21-142.7436      22-141.7900      23-142.7661      24-141.6261      25-141.2464
      26-141.1676      27-142.6830      28-142.7911      29-141.0788      30-141.5724
      31-142.6191      32-142.4488      33-142.7429      34-142.5327      35-142.5742
      36-142.4070      37 -83.5017      38 -83.4635      39 -83.1865      40 -83.4653
      41 -39.6655      42 -39.7407      43 -39.7266      44 -40.1628      45 -39.8139
      46 -39.7235      47 -39.8190      48 -39.9919      49 -39.8878      50 -39.6866
      51 -39.5459      52 -39.8673      53 -58.4344      54 -58.2560      55 -58.4286
      56 -58.3120      57 -96.6464      58 -95.8268      59 -98.0557      60 -98.2941

 k-point    10 :       0.0000    0.5000    0.5000
  band No.  band energies     occupation 
    271       1.9993      2.00000
    272       2.1495      2.00000
    273       2.2586      2.00000
    274       4.0642      0.00000
    275       4.3396      0.00000
    276       4.4121      0.00000

 k-point     1 :       0.0000    0.0000    0.0000
  band No.  band energies     occupation 
    271       2.0174      2.00000
    272       2.1092      2.00000
    273       2.2279      2.00000
    274       4.0532      0.00000
    275       4.2540      0.00000
    276       4.4250      0.00000
```

The highest filled level is 2.259 eV and the lowest empty one 4.053, on the crystal's own zero. The band structure of this state, which has more k-points and is given with its DFT results, found its top 0.000 eV above the mesh's, so at 2.259 eV, and a gap of 1.794.

## The (001) face

The slab has 60 atoms in 1 repeat of the crystal, and as cut is 14.8 Å thick. No thicker one was run in DFT.

This is VASP's electrostatic energy of an electron, averaged over planes, on the slab's own zero. Each pair is a height above the slab's middle in Å and the energy in eV.

```
−14.84 4.553; −14.34 4.553; −13.84 4.553; −13.34 4.553; −12.84 4.553; −12.34 4.553; −11.84 4.553; −11.34 4.552; −10.84 4.552; −10.34 4.551; −9.84 4.545; −9.34 4.523; −8.84 4.419; −8.34 3.946; −7.84 1.852; −7.34 −1.705; −6.84 −3.357; −6.34 −3.947; −5.84 −1.574; −5.34 −0.337; −4.84 −3.957; −4.34 −5.437; −3.84 −5.693; −3.34 −3.751; −2.84 −4.560; −2.34 −5.364; −1.84 −3.016; −1.34 −3.371; −0.84 −3.806; −0.34 −2.023; 0.16 −1.017; 0.66 −2.534; 1.16 −5.296; 1.66 −4.276; 2.16 −3.339; 2.66 −4.386; 3.16 −6.483; 3.66 −6.579; 4.16 −3.764; 4.66 −3.006; 5.16 −4.031; 5.66 −6.782; 6.16 −3.627; 6.66 −1.096; 7.16 −0.462; 7.66 0.885; 8.16 2.345; 8.66 2.687; 9.16 2.762; 9.66 2.778; 10.16 2.782; 10.66 2.783; 11.16 2.782; 11.66 2.782; 12.16 2.781; 12.66 2.781; 13.16 2.781; 13.66 2.781; 14.16 2.780; 14.66 2.780
```

The vacuum level, read 1.5 Å from the cell's edge, is 4.553 eV below the slab and 2.781 above it. It changes by 0.000 eV over the next 0.7 Å inward.

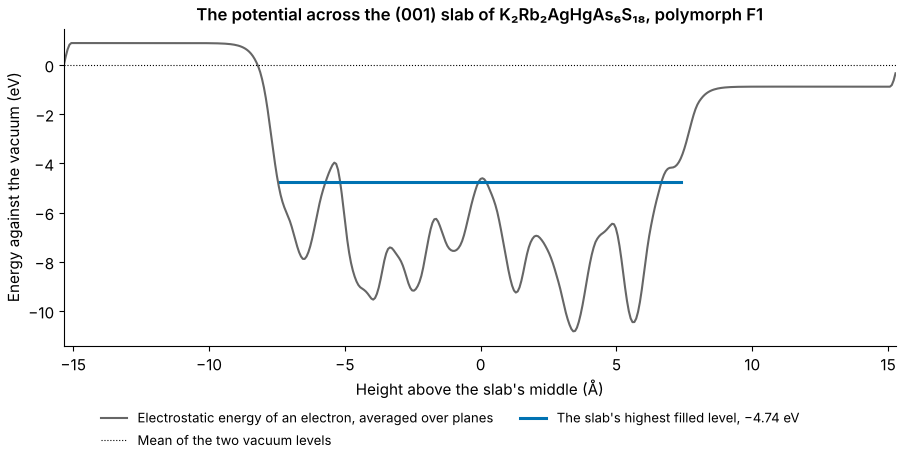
The potential across the (001) slab in r²SCAN+rVV10, with the slab's own highest filled level. The step at the cell's edge is the dipole correction.

VASP printed the potential at each atom's core, and the levels at the k-points of the slab's highest filled one and its lowest empty one:

```
 average (electrostatic) potential at core
       1-144.4411       2-144.8436       3-145.6646       4-144.9954       5-144.7875
       6-145.6945       7-145.8021       8-145.6465       9-145.8253      10-146.0960
      11-144.9169      12-145.8394      13-145.7941      14-145.9697      15-144.6066
      16-145.9009      17-144.8516      18-145.0421      19-145.5931      20-145.7908
      21-145.1552      22-146.6889      23-146.6785      24-147.0101      25-146.9138
      26-146.6996      27-146.7800      28-146.6369      29-146.6086      30-146.8687
      31-146.8911      32-145.2535      33-146.4077      34-146.4988      35-145.3974
      36-144.8751      37 -86.8149      38 -87.0016      39 -87.3457      40 -88.4570
      41 -42.7857      42 -42.8929      43 -42.9600      44 -43.1715      45 -43.0934
      46 -43.1595      47 -43.8202      48 -44.1285      49 -43.9027      50 -43.7978
      51 -44.0124      52 -43.5293      53 -61.9100      54 -62.0821      55 -62.7614
      56 -62.8529      57 -99.6355      58-100.2398      59-101.3887      60-101.4657

 k-point     3 :       0.0000    0.5000    0.0000
  band No.  band energies     occupation 
    271      -1.2782      2.00000
    272      -1.2312      2.00000
    273      -1.0768      2.00000
    274       0.2135      0.00000
    275       0.3953      0.00000
    276       0.6465      0.00000

 k-point     1 :       0.0000    0.0000    0.0000
  band No.  band energies     occupation 
    271      -1.3290      2.00000
    272      -1.2593      2.00000
    273      -1.1012      2.00000
    274       0.1590      0.00000
    275       0.5227      0.00000
    276       0.5934      0.00000
```

The potential at each atom's core, in eV, is compared with that at the same site of the crystal. The atoms marked as inner give the shift between the two zeros, and the others show how far the face's influence reaches.

| Atom | Height (Å) | In the slab | In the crystal | Shift | Inner |
| --- | --- | --- | --- | --- | --- |
| S 1 | −7.48 | −144.441 | −141.079 | −3.362 |  |
| S 2 | −7.29 | −144.844 | −141.626 | −3.218 |  |
| K 37 | −7.15 | −86.815 | −83.186 | −3.628 |  |
| S 3 | −6.58 | −145.665 | −142.449 | −3.216 |  |
| Ag 57 | −6.51 | −99.635 | −95.827 | −3.809 |  |
| S 4 | −6.45 | −144.995 | −141.992 | −3.004 |  |
| Hg 59 | −6.24 | −101.389 | −98.294 | −3.095 |  |
| As 41 | −6.02 | −42.786 | −39.546 | −3.240 |  |
| S 5 | −5.74 | −144.787 | −141.276 | −3.511 |  |
| S 6 | −4.74 | −145.695 | −142.560 | −3.135 |  |
| S 7 | −4.72 | −145.802 | −142.619 | −3.183 |  |
| S 8 | −4.68 | −145.647 | −142.531 | −3.116 |  |
| As 42 | −4.36 | −42.893 | −39.819 | −3.074 |  |
| As 43 | −4.28 | −42.960 | −39.724 | −3.236 |  |
| S 9 | −4.11 | −145.825 | −142.407 | −3.418 |  |
| S 10 | −3.97 | −146.096 | −142.627 | −3.469 |  |
| As 44 | −3.72 | −43.172 | −39.727 | −3.445 |  |
| S 11 | −3.70 | −144.917 | −141.790 | −3.127 |  |
| As 45 | −3.38 | −43.093 | −39.741 | −3.353 |  |
| S 12 | −2.95 | −145.839 | −142.535 | −3.305 |  |
| As 46 | −2.89 | −43.160 | −39.687 | −3.473 |  |
| S 13 | −2.88 | −145.794 | −142.473 | −3.321 |  |
| S 14 | −2.35 | −145.970 | −142.533 | −3.437 | yes |
| S 15 | −2.28 | −144.607 | −141.301 | −3.306 | yes |
| S 16 | −2.27 | −145.901 | −142.468 | −3.433 | yes |
| Hg 60 | −1.91 | −101.466 | −98.056 | −3.410 | yes |
| S 17 | −1.44 | −144.852 | −141.412 | −3.440 | yes |
| K 38 | −1.09 | −87.002 | −83.463 | −3.538 | yes |
| S 18 | −0.94 | −145.042 | −141.572 | −3.470 | yes |
| Ag 58 | −0.88 | −100.240 | −96.646 | −3.593 | yes |
| S 19 | −0.46 | −145.593 | −141.935 | −3.658 | yes |
| Rb 53 | −0.31 | −61.910 | −58.256 | −3.654 | yes |
| S 20 | 0.51 | −145.791 | −141.931 | −3.860 | yes |
| Rb 54 | 0.74 | −62.082 | −58.312 | −3.770 | yes |
| S 21 | 1.12 | −145.155 | −141.246 | −3.909 | yes |
| S 22 | 1.27 | −146.689 | −142.791 | −3.898 | yes |
| S 23 | 1.46 | −146.679 | −142.761 | −3.918 | yes |
| As 47 | 1.59 | −43.820 | −39.992 | −3.828 | yes |
| K 39 | 1.62 | −87.346 | −83.502 | −3.844 | yes |
| S 24 | 2.34 | −147.010 | −142.998 | −4.012 | yes |
| As 48 | 2.63 | −44.129 | −40.163 | −3.966 | yes |
| S 25 | 2.66 | −146.914 | −142.891 | −4.023 | yes |
| S 26 | 3.21 | −146.700 | −142.743 | −3.957 |  |
| As 50 | 3.26 | −43.798 | −39.867 | −3.931 |  |
| S 27 | 3.37 | −146.780 | −142.766 | −4.014 |  |
| As 49 | 3.42 | −43.903 | −39.888 | −4.015 |  |
| S 28 | 3.56 | −146.637 | −142.683 | −3.954 |  |
| S 29 | 3.57 | −146.609 | −142.689 | −3.920 |  |
| As 51 | 4.24 | −44.012 | −39.814 | −4.199 |  |
| S 30 | 4.27 | −146.869 | −142.744 | −4.125 |  |
| S 31 | 4.54 | −146.891 | −142.756 | −4.135 |  |
| As 52 | 5.37 | −43.529 | −39.666 | −3.864 |  |
| S 34 | 5.53 | −146.499 | −142.574 | −3.925 |  |
| S 33 | 5.53 | −146.408 | −142.530 | −3.878 |  |
| S 32 | 5.57 | −145.254 | −141.168 | −4.086 |  |
| K 40 | 5.73 | −88.457 | −83.465 | −4.992 |  |
| Rb 55 | 5.79 | −62.761 | −58.429 | −4.333 |  |
| S 35 | 6.32 | −145.397 | −141.175 | −4.223 |  |
| Rb 56 | 6.87 | −62.853 | −58.434 | −4.419 |  |
| S 36 | 7.33 | −144.875 | −141.245 | −3.630 |  |

The 20 inner atoms' mean shift is −3.698 eV, with a scatter of 0.054 about a slope that, if it went on, would drop 0.97 eV from the middle to a side.

No band edges are taken from this face, since its two sides differ, and its middle holds a field of about 0.1 V/Å, in a slab 15 Å thick. Its own highest filled level lies 5.63 and 3.86 eV under the vacuum below and above.

## The (0 1 −1) face

The slab has 60 atoms in 1 repeat of the crystal, and as cut is 11.2 Å thick. No thicker one was run in DFT.

This is VASP's electrostatic energy of an electron, averaged over planes, on the slab's own zero. Each pair is a height above the slab's middle in Å and the energy in eV.

```
−13.04 3.451; −12.54 3.451; −12.04 3.451; −11.54 3.451; −11.04 3.451; −10.54 3.450; −10.04 3.450; −9.54 3.449; −9.04 3.447; −8.54 3.445; −8.04 3.439; −7.54 3.419; −7.04 3.335; −6.54 2.970; −6.04 1.418; −5.54 −1.819; −5.04 −4.484; −4.54 −7.595; −4.04 −7.374; −3.54 −3.562; −3.04 −0.215; −2.54 −1.100; −2.04 −3.552; −1.54 −5.790; −1.04 −6.425; −0.54 −7.674; −0.04 −6.491; 0.46 −4.795; 0.96 −1.238; 1.46 −1.652; 1.96 −5.440; 2.46 −10.055; 2.96 −8.273; 3.46 −4.727; 3.96 −1.947; 4.46 −1.484; 4.96 0.448; 5.46 2.054; 5.96 2.586; 6.46 2.693; 6.96 2.715; 7.46 2.719; 7.96 2.719; 8.46 2.718; 8.96 2.717; 9.46 2.716; 9.96 2.716; 10.46 2.715; 10.96 2.714; 11.46 2.714; 11.96 2.713; 12.46 2.713; 12.96 2.713
```

The vacuum level, read 1.5 Å from the cell's edge, is 3.451 eV below the slab and 2.713 above it. It changes by 0.001 eV over the next 0.7 Å inward.

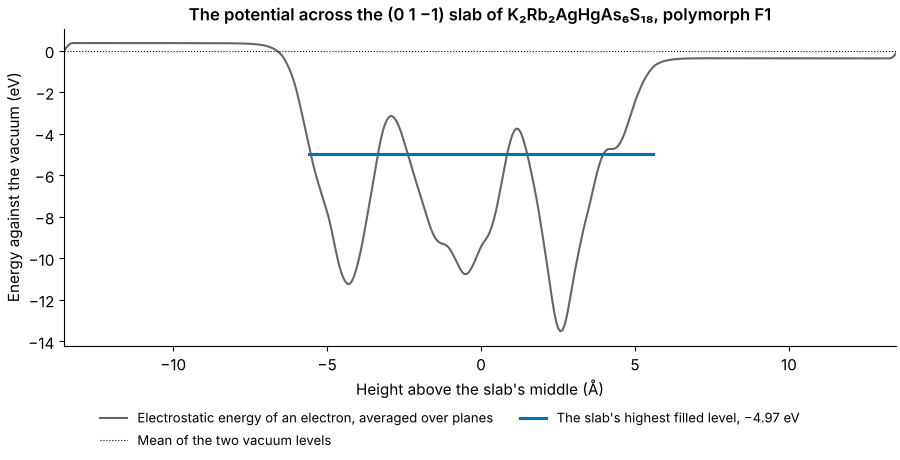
The potential across the (0 1 −1) slab in r²SCAN+rVV10, with the slab's own highest filled level. The step at the cell's edge is the dipole correction.

VASP printed the potential at each atom's core, and the levels at the k-points of the slab's highest filled one and its lowest empty one:

```
 average (electrostatic) potential at core
       1-146.3573       2-146.1655       3-146.4291       4-144.7714       5-146.6620
       6-146.6855       7-145.0460       8-145.2789       9-145.4948      10-145.9121
      11-146.9945      12-146.7930      13-146.6818      14-147.1858      15-147.1758
      16-145.6922      17-146.3112      18-147.3975      19-147.2917      20-147.1295
      21-146.0672      22-146.3876      23-146.9882      24-147.2907      25-146.0894
      26-145.9771      27-147.5505      28-147.1531      29-147.1195      30-147.5737
      31-147.4683      32-146.0391      33-147.7295      34-147.6544      35-147.4674
      36-147.4443      37 -87.9629      38 -87.7265      39 -88.4778      40 -88.2006
      41 -43.8649      42 -43.4441      43 -43.9365      44 -43.7642      45 -44.5428
      46 -44.2624      47 -44.4540      48 -44.3918      49 -44.5072      50 -45.0740
      51 -44.6229      52 -44.8496      53 -62.7744      54 -62.5206      55 -63.0601
      56 -63.1797      57-101.1717      58-101.0780      59-102.7171      60-102.7852

 k-point     2 :       0.3333    0.0000    0.0000
  band No.  band energies     occupation 
    271      -2.3214      2.00000
    272      -2.1870      2.00000
    273      -1.8848      2.00000
    274      -0.4960      0.00000
    275      -0.3980      0.00000
    276      -0.0643      0.00000

 k-point     1 :       0.0000    0.0000    0.0000
  band No.  band energies     occupation 
    271      -2.1932      2.00000
    272      -2.0883      2.00000
    273      -1.9079      2.00000
    274      -0.5976      0.00000
    275      -0.3749      0.00000
    276      -0.3271      0.00000
```

The potential at each atom's core, in eV, is compared with that at the same site of the crystal. The atoms marked as inner give the shift between the two zeros, and the others show how far the face's influence reaches.

| Atom | Height (Å) | In the slab | In the crystal | Shift | Inner |
| --- | --- | --- | --- | --- | --- |
| S 2 | −5.51 | −146.166 | −141.301 | −4.865 |  |
| As 41 | −5.47 | −43.865 | −39.867 | −3.998 |  |
| S 1 | −5.40 | −146.357 | −142.530 | −3.828 |  |
| S 3 | −5.07 | −146.429 | −142.574 | −3.855 |  |
| Hg 59 | −4.92 | −102.717 | −98.056 | −4.661 |  |
| S 5 | −4.63 | −146.662 | −142.689 | −3.973 |  |
| S 4 | −4.61 | −144.771 | −141.245 | −3.527 |  |
| S 6 | −4.31 | −146.685 | −142.683 | −4.002 |  |
| S 7 | −4.31 | −145.046 | −141.572 | −3.474 |  |
| K 37 | −4.27 | −87.963 | −83.463 | −4.499 |  |
| Rb 53 | −4.16 | −62.774 | −58.434 | −4.340 |  |
| S 8 | −4.05 | −145.279 | −141.246 | −4.032 |  |
| As 42 | −3.97 | −43.444 | −39.666 | −3.779 |  |
| As 43 | −3.96 | −43.937 | −39.724 | −4.213 |  |
| S 9 | −3.81 | −145.495 | −141.790 | −3.705 |  |
| S 10 | −3.76 | −145.912 | −141.992 | −3.920 |  |
| Rb 54 | −3.53 | −62.521 | −58.312 | −4.209 |  |
| As 44 | −2.33 | −43.764 | −39.687 | −4.078 |  |
| S 11 | −2.30 | −146.994 | −142.619 | −4.375 |  |
| Hg 60 | −2.00 | −102.785 | −98.294 | −4.491 | yes |
| K 38 | −1.89 | −87.727 | −83.502 | −4.225 | yes |
| As 45 | −1.74 | −44.543 | −40.163 | −4.380 | yes |
| S 12 | −1.60 | −146.793 | −142.533 | −4.260 | yes |
| S 13 | −1.43 | −146.682 | −142.468 | −4.214 | yes |
| S 14 | −1.34 | −147.186 | −142.744 | −4.442 | yes |
| S 15 | −1.23 | −147.176 | −142.756 | −4.420 | yes |
| S 16 | −0.91 | −145.692 | −141.175 | −4.517 | yes |
| S 17 | −0.67 | −146.311 | −141.931 | −4.380 | yes |
| S 18 | −0.54 | −147.398 | −142.998 | −4.399 | yes |
| S 19 | −0.54 | −147.292 | −142.891 | −4.401 | yes |
| S 20 | −0.50 | −147.130 | −142.449 | −4.681 | yes |
| Rb 55 | −0.26 | −63.060 | −58.429 | −4.631 | yes |
| Ag 57 | −0.05 | −101.172 | −96.646 | −4.525 | yes |
| As 46 | −0.02 | −44.262 | −39.814 | −4.449 | yes |
| S 21 | 0.02 | −146.067 | −141.412 | −4.655 | yes |
| As 47 | 0.13 | −44.454 | −39.546 | −4.908 | yes |
| S 22 | 0.22 | −146.388 | −141.626 | −4.761 | yes |
| S 23 | 0.33 | −146.988 | −142.407 | −4.581 | yes |
| S 24 | 0.58 | −147.291 | −142.627 | −4.664 | yes |
| As 48 | 1.30 | −44.392 | −39.727 | −4.665 | yes |
| K 39 | 1.90 | −88.478 | −83.465 | −5.013 | yes |
| As 49 | 2.06 | −44.507 | −39.741 | −4.767 | yes |
| K 40 | 2.18 | −88.201 | −83.186 | −5.014 |  |
| As 50 | 2.19 | −45.074 | −39.992 | −5.082 |  |
| Rb 56 | 2.26 | −63.180 | −58.256 | −4.924 |  |
| S 25 | 2.36 | −146.089 | −141.079 | −5.011 |  |
| S 28 | 2.45 | −147.153 | −142.535 | −4.618 |  |
| S 31 | 2.45 | −147.468 | −141.935 | −5.533 |  |
| S 26 | 2.70 | −145.977 | −141.168 | −4.810 |  |
| S 29 | 2.74 | −147.119 | −142.473 | −4.646 |  |
| S 27 | 2.76 | −147.550 | −142.743 | −4.808 |  |
| S 30 | 2.82 | −147.574 | −142.766 | −4.808 |  |
| Ag 58 | 2.98 | −101.078 | −95.827 | −5.251 |  |
| S 32 | 3.32 | −146.039 | −141.276 | −4.763 |  |
| S 33 | 3.46 | −147.730 | −142.791 | −4.938 |  |
| S 34 | 3.57 | −147.654 | −142.761 | −4.894 |  |
| As 51 | 3.94 | −44.623 | −39.888 | −4.735 |  |
| S 35 | 4.37 | −147.467 | −142.560 | −4.908 |  |
| As 52 | 4.62 | −44.850 | −39.819 | −5.031 |  |
| S 36 | 4.64 | −147.444 | −142.531 | −4.913 |  |

The 23 inner atoms' mean shift is −4.540 eV, with a scatter of 0.123 about a slope that, if it went on, would drop 0.82 eV from the middle to a side.

No band edges are taken from this face, since its two sides differ, and its middle holds a field of about 0.1 V/Å, in a slab 11 Å thick. Its own highest filled level lies 5.34 and 4.60 eV under the vacuum below and above.

## The (010) face

The slab has 60 atoms in 1 repeat of the crystal, and as cut is 16.2 Å thick. No thicker one was run in DFT.

This is VASP's electrostatic energy of an electron, averaged over planes, on the slab's own zero. Each pair is a height above the slab's middle in Å and the energy in eV.

```
−15.57 2.289; −15.07 2.289; −14.57 2.289; −14.07 2.289; −13.57 2.289; −13.07 2.289; −12.57 2.289; −12.07 2.289; −11.57 2.289; −11.07 2.286; −10.57 2.271; −10.07 2.200; −9.57 1.880; −9.07 0.601; −8.57 −0.481; −8.07 −0.789; −7.57 −1.286; −7.07 −3.081; −6.57 −3.299; −6.07 −4.044; −5.57 −5.261; −5.07 −5.582; −4.57 −5.970; −4.07 −4.950; −3.57 −3.392; −3.07 −4.345; −2.57 −2.809; −2.07 −4.345; −1.57 −5.799; −1.07 −5.978; −0.57 −6.086; −0.07 −4.851; 0.43 −3.550; 0.93 −4.992; 1.43 −5.967; 1.93 −3.329; 2.43 −0.335; 2.93 −1.612; 3.43 −3.879; 3.93 −5.317; 4.43 −5.147; 4.93 −3.647; 5.43 −2.729; 5.93 −1.192; 6.43 −0.053; 6.93 0.973; 7.43 2.108; 7.93 2.489; 8.43 4.179; 8.93 4.813; 9.43 4.956; 9.93 4.987; 10.43 4.993; 10.93 4.995; 11.43 4.995; 11.93 4.995; 12.43 4.995; 12.93 4.995; 13.43 4.995; 13.93 4.995; 14.43 4.995; 14.93 4.995; 15.43 4.995
```

The vacuum level, read 1.5 Å from the cell's edge, is 2.289 eV below the slab and 4.995 above it. It changes by 0.000 eV over the next 0.7 Å inward.

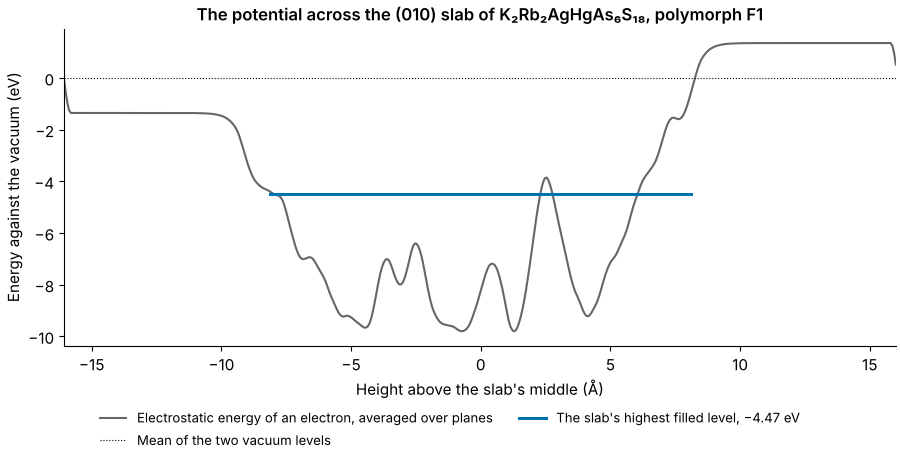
The potential across the (010) slab in r²SCAN+rVV10, with the slab's own highest filled level. The step at the cell's edge is the dipole correction.

VASP printed the potential at each atom's core, and the levels at the k-points of the slab's highest filled one and its lowest empty one:

```
 average (electrostatic) potential at core
       1-146.8670       2-147.0463       3-147.9091       4-147.9850       5-147.9517
       6-147.9104       7-147.9775       8-147.7842       9-147.6256      10-147.7648
      11-146.6970      12-147.0906      13-146.1084      14-145.8654      15-147.2164
      16-147.1559      17-146.3400      18-146.9088      19-146.9337      20-146.8973
      21-146.5168      22-145.5759      23-145.7610      24-145.1161      25-146.2133
      26-144.2723      27-146.0690      28-144.8898      29-145.8663      30-145.9589
      31-145.7251      32-145.5951      33-145.4061      34-145.3606      35-144.5008
      36-143.9847      37 -88.9482      38 -87.2564      39 -87.3981      40 -86.8190
      41 -45.1304      42 -45.2553      43 -45.1355      44 -44.7482      45 -44.5850
      46 -44.2092      47 -43.8689      48 -43.5094      49 -43.4405      50 -42.8860
      51 -42.9528      52 -42.4466      53 -64.0358      54 -63.2563      55 -63.0825
      56 -62.0348      57-101.9404      58 -99.2311      59-102.5704      60-102.8052

 k-point     4 :       0.3333    0.5000    0.0000
  band No.  band energies     occupation 
    271      -1.2726      2.00000
    272      -1.0936      2.00000
    273      -0.8322      1.99322
    274      -0.5347      0.00000
    275      -0.4263      0.00000
    276      -0.3089      0.00000

 k-point     1 :       0.0000    0.0000    0.0000
  band No.  band energies     occupation 
    271      -1.2781      2.00000
    272      -0.9625      2.00000
    273      -0.8464      1.99926
    274      -0.7290      0.03083
    275      -0.6419      0.00000
    276      -0.3930      0.00000
```

The potential at each atom's core, in eV, is compared with that at the same site of the crystal. The atoms marked as inner give the shift between the two zeros, and the others show how far the face's influence reaches.

| Atom | Height (Å) | In the slab | In the crystal | Shift | Inner |
| --- | --- | --- | --- | --- | --- |
| S 1 | −8.77 | −146.867 | −141.412 | −5.455 |  |
| Ag 57 | −8.02 | −101.940 | −96.646 | −5.294 |  |
| As 41 | −7.57 | −45.130 | −39.741 | −5.390 |  |
| S 2 | −7.09 | −147.046 | −141.931 | −5.115 |  |
| As 42 | −6.66 | −45.255 | −40.163 | −5.093 |  |
| S 3 | −6.62 | −147.909 | −142.535 | −5.374 |  |
| K 37 | −6.13 | −88.948 | −83.502 | −5.447 |  |
| S 4 | −5.82 | −147.985 | −142.473 | −5.512 |  |
| S 6 | −5.51 | −147.910 | −142.560 | −5.351 |  |
| S 5 | −5.33 | −147.952 | −142.998 | −4.954 |  |
| S 7 | −5.04 | −147.977 | −142.891 | −5.086 |  |
| Rb 53 | −4.62 | −64.036 | −58.434 | −5.601 |  |
| S 8 | −4.55 | −147.784 | −142.531 | −5.253 |  |
| S 9 | −4.51 | −147.626 | −142.744 | −4.882 |  |
| S 10 | −4.09 | −147.765 | −142.756 | −5.009 |  |
| Rb 54 | −3.71 | −63.256 | −58.256 | −5.000 |  |
| As 43 | −3.62 | −45.136 | −39.819 | −5.316 |  |
| S 11 | −3.17 | −146.697 | −141.935 | −4.762 |  |
| S 12 | −2.92 | −147.091 | −141.992 | −5.099 | yes |
| As 44 | −2.75 | −44.748 | −39.814 | −4.934 | yes |
| As 45 | −2.26 | −44.585 | −39.992 | −4.593 | yes |
| S 13 | −1.98 | −146.108 | −141.175 | −4.934 | yes |
| S 14 | −1.66 | −145.865 | −141.301 | −4.564 | yes |
| As 46 | −1.59 | −44.209 | −39.724 | −4.486 | yes |
| Rb 55 | −1.41 | −63.083 | −58.429 | −4.654 | yes |
| Hg 59 | −1.24 | −102.570 | −98.056 | −4.515 | yes |
| S 15 | −1.11 | −147.216 | −142.791 | −4.425 | yes |
| Hg 60 | −0.60 | −102.805 | −98.294 | −4.511 | yes |
| S 16 | −0.57 | −147.156 | −142.761 | −4.395 | yes |
| S 17 | −0.40 | −146.340 | −141.790 | −4.550 | yes |
| S 18 | −0.24 | −146.909 | −142.743 | −4.166 | yes |
| S 19 | 0.29 | −146.934 | −142.619 | −4.315 | yes |
| S 20 | 0.33 | −146.897 | −142.766 | −4.131 | yes |
| S 21 | 0.93 | −146.517 | −142.449 | −4.068 | yes |
| K 38 | 1.12 | −87.256 | −83.463 | −3.793 | yes |
| S 22 | 1.21 | −145.576 | −141.572 | −4.004 | yes |
| K 39 | 1.34 | −87.398 | −83.465 | −3.933 | yes |
| S 23 | 1.54 | −145.761 | −141.626 | −4.135 | yes |
| As 47 | 1.56 | −43.869 | −39.888 | −3.981 | yes |
| S 24 | 1.86 | −145.116 | −141.168 | −3.948 | yes |
| As 48 | 2.18 | −43.509 | −39.687 | −3.823 | yes |
| As 49 | 2.47 | −43.441 | −39.546 | −3.895 | yes |
| S 26 | 3.20 | −144.272 | −141.246 | −3.026 |  |
| S 25 | 3.41 | −146.213 | −142.533 | −3.681 |  |
| As 50 | 3.43 | −42.886 | −39.867 | −3.019 |  |
| S 27 | 3.71 | −146.069 | −142.468 | −3.601 |  |
| S 28 | 3.85 | −144.890 | −141.079 | −3.811 |  |
| K 40 | 4.26 | −86.819 | −83.186 | −3.633 |  |
| S 29 | 4.36 | −145.866 | −142.407 | −3.459 |  |
| S 31 | 4.41 | −145.725 | −142.689 | −3.036 |  |
| Rb 56 | 4.43 | −62.035 | −58.312 | −3.723 |  |
| S 30 | 4.85 | −145.959 | −142.627 | −3.332 |  |
| S 33 | 5.25 | −145.406 | −142.530 | −2.877 |  |
| S 32 | 5.29 | −145.595 | −142.683 | −2.912 |  |
| Ag 58 | 5.87 | −99.231 | −95.827 | −3.404 |  |
| S 34 | 5.99 | −145.361 | −142.574 | −2.786 |  |
| As 51 | 6.10 | −42.953 | −39.727 | −3.226 |  |
| S 35 | 6.85 | −144.501 | −141.276 | −3.225 |  |
| As 52 | 7.13 | −42.447 | −39.666 | −2.781 |  |
| S 36 | 7.85 | −143.985 | −141.245 | −2.740 |  |

The 24 inner atoms' mean shift is −4.327 eV, with a scatter of 0.124 about a slope that, if it went on, would drop 1.74 eV from the middle to a side.

No band edges are taken from this face, since its two sides differ, and its middle holds a field of about 0.2 V/Å, in a slab 16 Å thick. Its own highest filled level lies 3.12 and 5.83 eV under the vacuum below and above.

## Limits

The faces are clean and in vacuum. Water, adsorbates or another termination add dipoles, which would move these levels. Spin–orbit coupling is left out, and would move an edge that lies on a heavy element. (001) gives no band edges, since its two sides differ, and its middle holds a field of about 0.1 V/Å, in a slab 15 Å thick. (0 1 −1) gives no band edges, since its two sides differ, and its middle holds a field of about 0.1 V/Å, in a slab 11 Å thick. (010) gives no band edges, since its two sides differ, and its middle holds a field of about 0.2 V/Å, in a slab 16 Å thick.
